# Local structure and the atoms' vibrations: Li2Cr2AsBr5, polymorph S634

The nominal charges in Li2Cr2AsBr5 are Li +1, Cr +3, As -3 and Br -1.

The phonons here are calculated in the learned interatomic potential that was used for the structure search.

Total scattering and X-ray absorption fine structure see distances between atoms, blurred by vibration. Neighbours tend to move together, so the blur is less than their separate motions would give. For two atoms joined by the unit vector d, the mean square relative displacement is σ² = d·U₁·d + d·U₂·d − 2⟨(d·u₁)(d·u₂)⟩, where U is an atom's own mean square displacement and the last term is summed over all the phonons with their phases.

## Polymorph S634

The phonons are the learned potential's, from a supercell of 1740 atoms and a mesh of 12×10×8 wave vectors. Distances are those of its static structure, with no thermal expansion.

### Near contacts

Each row is a set of contacts that symmetry makes equal, in the first shell of its two elements. Two elements are listed if their shortest distance is within 1.25 times the larger of their nearest-neighbour distances. A shell ends at the widest gap in their distances that begins within 1.35 times the shortest. σ² is in Å². The last column is the share of the two atoms' separate motion at 300 K that their moving together removes.

| Pair | Length (Å) | In the primitive cell | σ² at 20 K | σ² at 100 K | σ² at 200 K | σ² at 300 K | σ² at 450 K | σ² at 600 K | Correlation |
| --- | --- | --- | --- | --- | --- | --- | --- | --- | --- |
| Li–Br | 2.426 | 1 | 0.0074 | 0.0077 | 0.0092 | 0.0115 | 0.0156 | 0.0200 | 72% |
| Li–Br | 2.430 | 1 | 0.0077 | 0.0080 | 0.0095 | 0.0120 | 0.0164 | 0.0211 | 75% |
| Li–Br | 2.459 | 1 | 0.0077 | 0.0082 | 0.0100 | 0.0127 | 0.0173 | 0.0223 | 67% |
| Li–Br | 2.471 | 1 | 0.0085 | 0.0089 | 0.0111 | 0.0142 | 0.0197 | 0.0255 | 75% |
| Li–Br | 2.480 | 1 | 0.0086 | 0.0090 | 0.0111 | 0.0144 | 0.0199 | 0.0257 | 69% |
| Li–Br | 2.498 | 1 | 0.0084 | 0.0090 | 0.0113 | 0.0146 | 0.0202 | 0.0262 | 67% |
| Li–Br | 2.544 | 1 | 0.0090 | 0.0098 | 0.0127 | 0.0167 | 0.0234 | 0.0304 | 63% |
| Li–Br | 2.560 | 1 | 0.0095 | 0.0104 | 0.0136 | 0.0180 | 0.0254 | 0.0330 | 56% |
| Li–Br | 2.566 | 1 | 0.0095 | 0.0105 | 0.0140 | 0.0186 | 0.0262 | 0.0341 | 56% |
| Li–Br | 2.588 | 1 | 0.0117 | 0.0129 | 0.0180 | 0.0245 | 0.0351 | 0.0460 | 60% |
| Li–Br | 2.597 | 1 | 0.0113 | 0.0126 | 0.0176 | 0.0240 | 0.0343 | 0.0449 | 60% |
| Li–Br | 2.617 | 1 | 0.0096 | 0.0113 | 0.0158 | 0.0214 | 0.0304 | 0.0398 | 53% |
| Li–Br | 2.624 | 1 | 0.0097 | 0.0113 | 0.0156 | 0.0210 | 0.0298 | 0.0390 | 53% |
| Li–Br | 2.642 | 1 | 0.0142 | 0.0168 | 0.0253 | 0.0355 | 0.0515 | 0.0678 | 34% |
| Li–Br | 2.663 | 1 | 0.0138 | 0.0161 | 0.0242 | 0.0337 | 0.0489 | 0.0643 | 52% |
| Li–Br | 2.682 | 1 | 0.0123 | 0.0143 | 0.0208 | 0.0287 | 0.0413 | 0.0543 | 46% |
| Li–Br | 2.748 | 1 | 0.0135 | 0.0170 | 0.0260 | 0.0364 | 0.0530 | 0.0698 | 35% |
| Li–Br | 2.959 | 1 | 0.0171 | 0.0251 | 0.0418 | 0.0601 | 0.0885 | 0.1172 | 7% |
| Li–Br | 3.032 | 1 | 0.0167 | 0.0232 | 0.0380 | 0.0544 | 0.0799 | 0.1057 | 2% |
| Cr–As | 2.487 | 1 | 0.0024 | 0.0027 | 0.0037 | 0.0051 | 0.0073 | 0.0095 | 75% |
| Cr–As | 2.488 | 1 | 0.0024 | 0.0027 | 0.0037 | 0.0050 | 0.0072 | 0.0094 | 80% |
| Cr–As | 2.503 | 1 | 0.0023 | 0.0026 | 0.0037 | 0.0050 | 0.0072 | 0.0094 | 74% |
| Cr–As | 2.504 | 1 | 0.0024 | 0.0026 | 0.0037 | 0.0050 | 0.0071 | 0.0093 | 80% |
| Cr–As | 2.505 | 1 | 0.0024 | 0.0027 | 0.0038 | 0.0051 | 0.0073 | 0.0096 | 73% |
| Cr–As | 2.508 | 1 | 0.0024 | 0.0028 | 0.0040 | 0.0054 | 0.0078 | 0.0102 | 73% |
| Cr–As | 2.509 | 1 | 0.0025 | 0.0027 | 0.0038 | 0.0052 | 0.0075 | 0.0098 | 79% |
| Cr–As | 2.518 | 1 | 0.0025 | 0.0028 | 0.0040 | 0.0055 | 0.0079 | 0.0103 | 79% |
| Cr–Br | 2.516 | 1 | 0.0024 | 0.0026 | 0.0037 | 0.0050 | 0.0072 | 0.0095 | 81% |
| Cr–Br | 2.517 | 1 | 0.0024 | 0.0027 | 0.0038 | 0.0052 | 0.0075 | 0.0099 | 81% |
| Cr–Br | 2.519 | 1 | 0.0025 | 0.0028 | 0.0040 | 0.0055 | 0.0079 | 0.0103 | 79% |
| Cr–Br | 2.524 | 1 | 0.0024 | 0.0028 | 0.0039 | 0.0054 | 0.0077 | 0.0102 | 82% |
| Cr–Br | 2.561 | 1 | 0.0026 | 0.0030 | 0.0044 | 0.0061 | 0.0088 | 0.0116 | 79% |
| Cr–Br | 2.563 | 1 | 0.0025 | 0.0029 | 0.0043 | 0.0059 | 0.0086 | 0.0113 | 77% |
| Cr–Br | 2.567 | 1 | 0.0026 | 0.0031 | 0.0046 | 0.0064 | 0.0092 | 0.0122 | 77% |
| Cr–Br | 2.575 | 1 | 0.0026 | 0.0031 | 0.0046 | 0.0065 | 0.0093 | 0.0123 | 75% |
| Cr–Br | 2.576 | 1 | 0.0027 | 0.0031 | 0.0047 | 0.0065 | 0.0094 | 0.0124 | 75% |
| Cr–Br | 2.584 | 1 | 0.0028 | 0.0033 | 0.0050 | 0.0070 | 0.0102 | 0.0134 | 68% |
| Cr–Br | 2.591 | 1 | 0.0028 | 0.0034 | 0.0051 | 0.0071 | 0.0104 | 0.0137 | 67% |
| Cr–Br | 2.599 | 1 | 0.0028 | 0.0033 | 0.0050 | 0.0070 | 0.0102 | 0.0134 | 69% |
| Cr–Br | 2.605 | 1 | 0.0028 | 0.0033 | 0.0051 | 0.0071 | 0.0103 | 0.0135 | 74% |
| Cr–Br | 2.626 | 1 | 0.0030 | 0.0036 | 0.0056 | 0.0079 | 0.0116 | 0.0153 | 67% |
| Cr–Br | 2.645 | 1 | 0.0029 | 0.0037 | 0.0057 | 0.0081 | 0.0118 | 0.0156 | 69% |
| Cr–Br | 2.660 | 1 | 0.0030 | 0.0039 | 0.0061 | 0.0086 | 0.0126 | 0.0166 | 67% |

Where a shell is narrow, a measurement sees its thermal σ² and the static variance of its lengths added together. By kind, and split at any gap of over 0.2 Å, these are:

| Pair | Contacts in the primitive cell | Mean length (Å) | Static variance (Å²) | Thermal σ² at 20 K (Å²) | At 300 K | Range of lengths (Å) | Range of σ² at 300 K |
| --- | --- | --- | --- | --- | --- | --- | --- |
| Li–Br from 2.43 Å | 17 | 2.564 | 0.0082 | 0.0102 | 0.0211 | 2.426 to 2.748 | 0.0115 to 0.0364 |
| Li–Br from 2.96 Å | 2 | 2.995 | 0.0013 | 0.0169 | 0.0573 | 2.959 to 3.032 | 0.0544 to 0.0601 |
| Cr–As | 8 | 2.503 | 0.0001 | 0.0024 | 0.0052 | 2.487 to 2.518 | 0.0050 to 0.0055 |
| Cr–Br | 16 | 2.577 | 0.0018 | 0.0027 | 0.0066 | 2.516 to 2.660 | 0.0050 to 0.0086 |

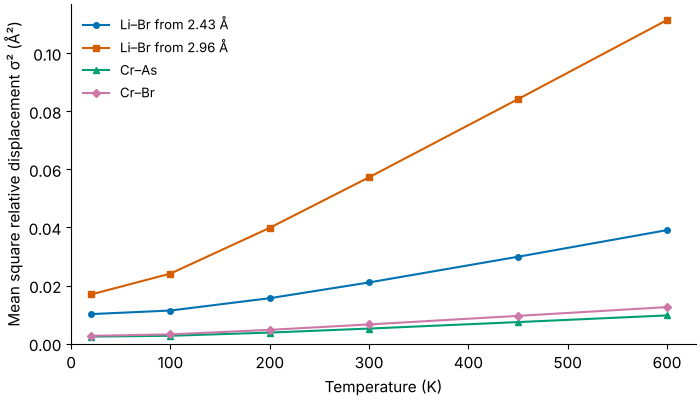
The mean σ² of each kind of near contact in S634. A stiff bond has a small value that rises slowly.

### Pair distribution

Every pair within 13.5 Å adds a Gaussian of variance σ² at its distance. With ρᵢⱼ(r) the pairs of two elements per Å and per atom, each counted from both of its atoms, ρ the atoms per Å³ and w an element's weight, G(r) = Σ wᵢ·wⱼ·ρᵢⱼ(r)/(⟨w⟩²·r) − 4πr·ρ. Here ρ = 1/23.278. For X-rays w is taken as the atomic number, and for neutrons it is the natural element's scattering length in pymatgen's table. That length is negative for Li, whose pairs with the other elements give negative peaks. At 300 K, in 1/Å²:

| r (Å) | X-rays | neutrons |
| --- | --- | --- |
| 1.20 | −0.65 | −0.65 |
| 1.30 | −0.70 | −0.70 |
| 1.40 | −0.76 | −0.76 |
| 1.50 | −0.81 | −0.81 |
| 1.60 | −0.86 | −0.86 |
| 1.70 | −0.92 | −0.92 |
| 1.80 | −0.97 | −0.97 |
| 1.90 | −1.03 | −1.03 |
| 2.00 | −1.08 | −1.08 |
| 2.10 | −1.13 | −1.14 |
| 2.20 | −1.17 | −1.26 |
| 2.30 | −1.10 | −1.52 |
| 2.40 | 0.18 | −0.75 |
| 2.50 | 3.50 | 2.40 |
| 2.60 | 2.70 | 1.69 |
| 2.70 | −0.04 | −0.80 |
| 2.80 | −1.23 | −1.70 |
| 2.90 | −1.50 | −1.78 |
| 3.00 | −1.58 | −1.77 |
| 3.10 | −1.64 | −1.77 |
| 3.20 | −1.57 | −1.62 |
| 3.30 | −0.96 | −0.73 |
| 3.40 | 0.47 | 1.22 |
| 3.50 | 1.96 | 3.16 |
| 3.60 | 3.16 | 4.56 |
| 3.70 | 3.67 | 5.09 |
| 3.80 | 2.95 | 4.16 |
| 3.90 | 1.63 | 2.47 |
| 4.00 | 0.54 | 1.03 |
| 4.10 | −0.17 | 0.01 |
| 4.20 | −0.54 | −0.63 |
| 4.30 | −0.54 | −0.87 |
| 4.40 | −0.34 | −0.89 |
| 4.50 | −0.38 | −1.07 |
| 4.60 | −0.83 | −1.60 |
| 4.70 | −1.32 | −2.04 |
| 4.80 | −1.40 | −2.00 |
| 4.90 | −1.06 | −1.40 |
| 5.00 | −0.32 | −0.18 |
| 5.10 | −0.14 | 0.31 |
| 5.20 | −1.16 | −0.90 |
| 5.30 | −1.94 | −1.92 |
| 5.40 | −1.97 | −2.05 |
| 5.50 | −1.44 | −1.62 |
| 5.60 | −0.57 | −0.93 |
| 5.70 | 0.20 | −0.44 |
| 5.80 | 0.54 | −0.41 |
| 5.90 | 0.35 | −0.73 |
| 6.00 | 0.12 | −0.80 |
| 6.10 | 0.46 | 0.02 |
| 6.20 | 1.47 | 1.67 |
| 6.30 | 2.56 | 3.30 |
| 6.40 | 2.96 | 3.96 |
| 6.50 | 2.62 | 3.61 |
| 6.60 | 1.99 | 2.85 |
| 6.70 | 1.23 | 1.90 |
| 6.80 | 0.23 | 0.65 |
| 6.90 | −0.89 | −0.72 |
| 7.00 | −1.68 | −1.64 |
| 7.10 | −1.90 | −1.82 |
| 7.20 | −1.77 | −1.59 |
| 7.30 | −1.65 | −1.47 |
| 7.40 | −1.59 | −1.55 |
| 7.50 | −1.44 | −1.62 |
| 7.60 | −1.21 | −1.62 |
| 7.70 | −0.90 | −1.49 |
| 7.80 | −0.47 | −1.14 |
| 7.90 | 0.02 | −0.56 |
| 8.00 | 0.58 | 0.22 |

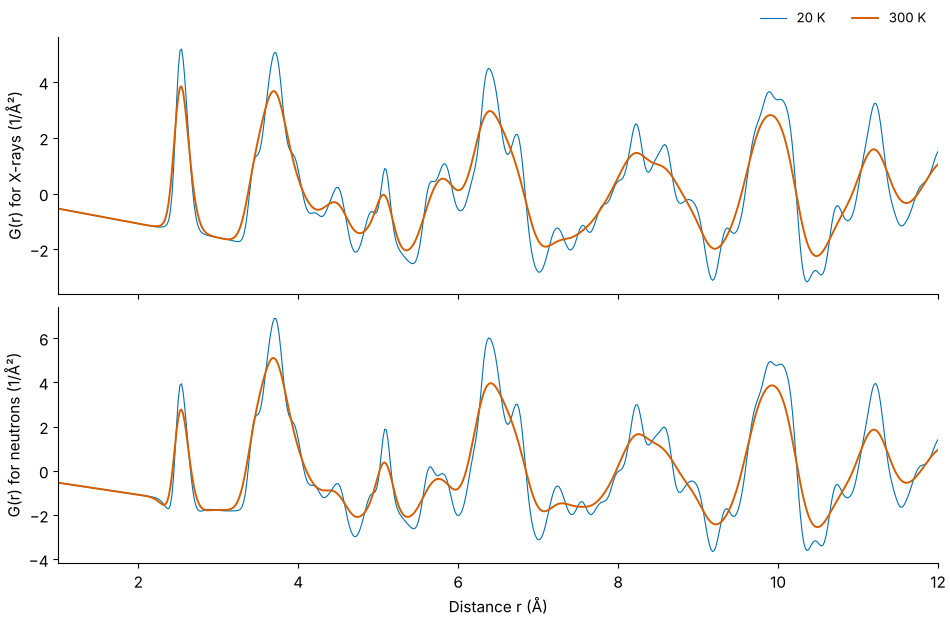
The reduced pair distribution function of S634 at 20 and 300 K, weighted for X-rays and for neutrons. The peaks' widths come from harmonic vibration alone, with no instrument's blur.

### Kinetic energies and isotopes

An atom's kinetic energy K is half of its share of every mode's energy, and its mean force constant is its mass times its mean square angular frequency. K exceeds the classical 3kT/2 by an amount that, when hot, goes as the force constant over the mass, so among one element's sites the stiffest draws the heavy isotopes most. Modes too soft to count elsewhere are given their classical energy here. For a nominal isotope one unit heavier than the element's mean mass m, whether or not it has one, ln β = (K/kT − 3/2)/(m + 1), to first order in the mass. For the first site below at 300 K that is (45.954/25.852 − 1.5)/(6.94 + 1) = 34.96×10⁻³. Between two phases at equilibrium the difference of their 1000 ln β is the vibrational part of the fractionation, per thousand. In the heaviest elements the nucleus's size matters more.

| Element | Atoms | Nearest neighbour (Å) | K at 20 K (meV) | K at 300 K | K at 600 K | Force constant (N/m) | 1000 ln β at 300 K | At 600 K |
| --- | --- | --- | --- | --- | --- | --- | --- | --- |
| Li | 1 | 2.459 | 28.803 | 45.954 | 81.255 | 41 | 34.96 | 9.01 |
| Li | 1 | 2.544 | 21.837 | 43.147 | 79.788 | 25 | 21.29 | 5.44 |
| Li | 1 | 2.498 | 22.202 | 43.338 | 79.891 | 26 | 22.22 | 5.69 |
| Li | 1 | 2.426 | 28.105 | 45.774 | 81.168 | 40 | 34.08 | 8.80 |
| Cr | 1 | 2.503 | 19.320 | 42.271 | 79.332 | 147 | 2.55 | 0.65 |
| Cr | 1 | 2.504 | 19.211 | 42.238 | 79.315 | 146 | 2.53 | 0.64 |
| Cr | 1 | 2.488 | 19.132 | 42.214 | 79.303 | 145 | 2.51 | 0.64 |
| Cr | 1 | 2.487 | 18.909 | 42.140 | 79.265 | 142 | 2.45 | 0.62 |
| As | 1 | 2.487 | 14.868 | 40.965 | 78.664 | 132 | 1.11 | 0.28 |
| As | 1 | 2.503 | 15.030 | 41.000 | 78.682 | 134 | 1.13 | 0.29 |
| Br | 1 | 2.516 | 11.152 | 40.045 | 78.196 | 81 | 0.61 | 0.15 |
| Br | 1 | 2.517 | 10.524 | 39.957 | 78.151 | 76 | 0.56 | 0.14 |
| Br | 1 | 2.426 | 9.382 | 39.771 | 78.059 | 64 | 0.47 | 0.12 |
| Br | 1 | 2.430 | 9.069 | 39.715 | 78.031 | 60 | 0.45 | 0.11 |
| Br | 1 | 2.480 | 9.062 | 39.656 | 77.999 | 56 | 0.42 | 0.11 |
| Br | 1 | 2.459 | 9.661 | 39.747 | 78.045 | 62 | 0.46 | 0.12 |
| Br | 1 | 2.566 | 11.128 | 39.991 | 78.167 | 78 | 0.58 | 0.15 |
| Br | 1 | 2.524 | 10.633 | 39.940 | 78.142 | 74 | 0.56 | 0.14 |
| Br | 1 | 2.567 | 10.677 | 39.908 | 78.125 | 72 | 0.54 | 0.14 |
| Br | 1 | 2.560 | 10.991 | 39.962 | 78.152 | 76 | 0.57 | 0.14 |

## Limits

As a test, six supercells were drawn from the harmonic phonons' own distribution of displacements, with zero-point motion. This is the rms force that the harmonic constants miss in them, as a share of the whole, at the first of 100, 300 and 600 K where it passes 40%. The test's supercell is smaller than the phonons', and has harmonic constants of its own. A large share need not shift an element's mean frequency much.

| T (K) | All atoms of S634 | Li | Cr | As | Br |
| --- | --- | --- | --- | --- | --- |
| 300 | 32% | 51% | 25% | 21% | 34% |
| 600 | 44% | 66% | 33% | 28% | 46% |

The motion is harmonic, so the peaks are symmetric. These values have no error bar of their own. The potential has no spins, so magnetic order, its heat capacity and its coupling to the lattice are left out. In S634 44% of the rms force at 600 K isn't harmonic, so its values at that temperature and above are rough. For Li in S634 51% of the rms force isn't harmonic at 300 K, so that element's motion is rough from there. No separate long-range electric term is added to the phonons, so the splitting of longitudinal from transverse optical modes is missing at Γ and rough near it.
